# Powder patterns and thermal motion: Tl4Bi3Sb13, polymorph F2

DFT here is VASP in r²SCAN+rVV10.

Tl4Bi3Sb13 is treated as an alloy, with no charges.

The phonons here are calculated in the learned interatomic potential that was used for the structure search.

A powder pattern is how a laboratory would recognise the phase. The lines' places follow from the cell by Bragg's law, λ = 2d sin θ, and their strengths from the structure factor F = Σ f·exp(−2π² g·U·g)·exp(2πi g·r), summed over the atoms. Here g is the reciprocal vector of length 1/d, r an atom's place, U its tensor of mean square displacements, and f its scattering strength. For X-rays f starts at the atomic number and falls with sin θ/λ, and for neutrons it's a fixed length, which doesn't grow with the atomic number. Both come from standard tables for neutral, natural atoms. The wavelength is set to λ = 1.5406 Å (copper Kα₁) throughout.

Polymorph F2 is an ensemble of orderings. Patterns were simulated for ordering F2-184 (Cm, 60 atoms) and ordering F2-48 (Cm, 60 atoms), which stand for 58% and 41% of its weight at 300 K, each for itself and for any uncalculated orderings that are assigned to it. The drawn pattern is their sum with those weights. Each is a periodic ordering, so disorder within a crystal isn't included.

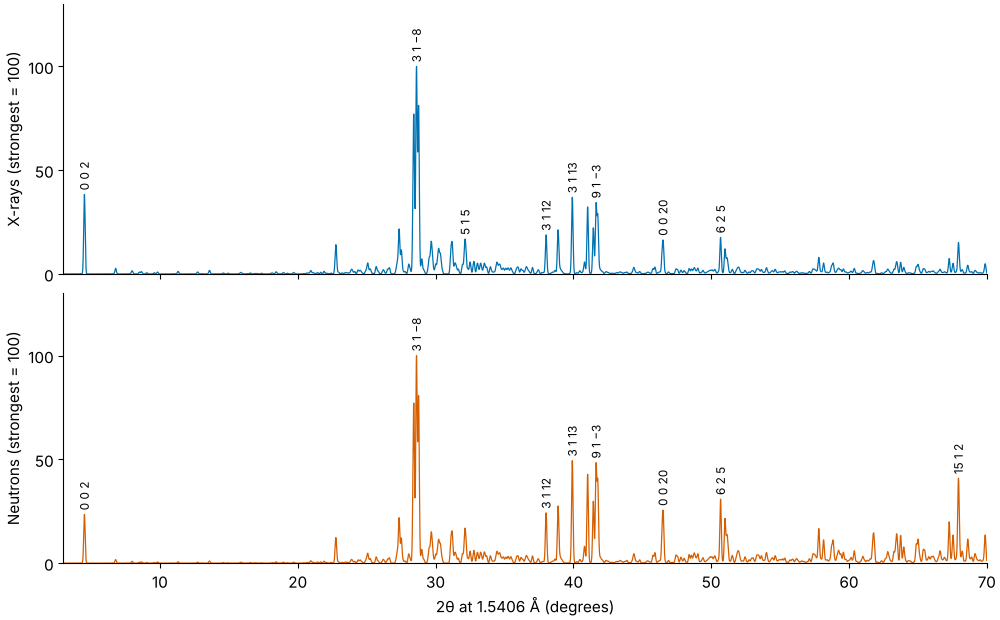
The calculated powder pattern of ordering F2-184 and ordering F2-48, added by their weights as separate crystallites, for X-rays (top) and neutrons (bottom). Lines are given a full width of 0.12°, and some strong peaks are labelled, in the conventional cell of ordering F2-184, by the reflection that adds the most at their top. Every ordering is drawn in its static cell, since not all have an expansion.

## Ordering F2-184

DFT's static cell, in Cm, has a = 22.426, b = 4.396 and c = 39.562 Å, with α = 90.0°, β = 99.6° and γ = 90.0°. No thermal expansion could be calculated for it, so that cell is used, and a warm sample's lines would shift.

### Thermal motion

An atom of mass m has U = Σ E·e·e*/(m·ω²), averaged over the mesh's wave vectors and summed over the branches, where E is a mode's energy with its zero-point part and e the atom's part of its eigenvector. These come from the learned potential's harmonic phonons, on a mesh of 18×8×2. A finite mesh misses a little of the longest waves' motion. At 300 K the distinct sites have the following, in Å², with B = 8π²U for the mean.

| Element and Wyckoff letter | x | y | z | Least U | Middle | Greatest | Mean U | B |
| --- | --- | --- | --- | --- | --- | --- | --- | --- |
| Sb a | 0.6836 | 0.0000 | 0.5138 | 0.0113 | 0.0114 | 0.0134 | 0.0120 | 0.95 |
| Sb a | 0.2639 | 0.5000 | 0.4145 | 0.0114 | 0.0117 | 0.0136 | 0.0122 | 0.96 |
| Sb a | 0.1791 | 0.0000 | 0.3167 | 0.0120 | 0.0122 | 0.0148 | 0.0130 | 1.03 |
| Sb a | 0.7688 | 0.5000 | 0.6114 | 0.0111 | 0.0115 | 0.0131 | 0.0119 | 0.94 |
| Sb a | 0.8546 | 0.0000 | 0.7109 | 0.0119 | 0.0120 | 0.0142 | 0.0127 | 1.00 |
| Sb a | 0.3072 | 0.0000 | 0.3765 | 0.0112 | 0.0113 | 0.0136 | 0.0120 | 0.95 |
| Sb a | 0.7269 | 0.5000 | 0.4755 | 0.0112 | 0.0116 | 0.0130 | 0.0119 | 0.94 |
| Sb a | 0.3121 | 0.5000 | 0.5734 | 0.0110 | 0.0110 | 0.0134 | 0.0118 | 0.93 |
| Sb a | 0.7319 | 0.0000 | 0.6724 | 0.0116 | 0.0121 | 0.0136 | 0.0124 | 0.98 |
| Sb a | 0.8160 | 0.5000 | 0.7714 | 0.0134 | 0.0135 | 0.0179 | 0.0149 | 1.18 |
| Sb a | 0.1394 | 0.0000 | 0.1776 | 0.0148 | 0.0154 | 0.0273 | 0.0192 | 1.51 |
| Sb a | 0.5159 | 0.5000 | 0.5144 | 0.0112 | 0.0116 | 0.0135 | 0.0121 | 0.96 |
| Sb a | 0.5111 | 0.0000 | 0.3179 | 0.0120 | 0.0125 | 0.0144 | 0.0130 | 1.02 |
| Sb a | 0.6889 | 0.5000 | 0.7108 | 0.0116 | 0.0119 | 0.0141 | 0.0126 | 0.99 |
| Sb a | 0.5175 | 0.5000 | 0.1118 | 0.0234 | 0.0344 | 0.0644 | 0.0407 | 3.22 |
| Sb a | 0.6424 | 0.0000 | 0.3753 | 0.0116 | 0.0122 | 0.0141 | 0.0126 | 1.00 |
| Sb a | 0.5597 | 0.0000 | 0.4766 | 0.0112 | 0.0116 | 0.0132 | 0.0120 | 0.95 |
| Sb a | 0.6471 | 0.5000 | 0.5721 | 0.0115 | 0.0119 | 0.0137 | 0.0124 | 0.98 |
| Sb a | 0.5650 | 0.5000 | 0.6733 | 0.0118 | 0.0121 | 0.0138 | 0.0126 | 0.99 |
| Sb a | 0.6501 | 0.0000 | 0.7680 | 0.0137 | 0.0138 | 0.0170 | 0.0149 | 1.17 |
| Sb a | 0.4672 | 0.0000 | 0.1729 | 0.0166 | 0.0188 | 0.0237 | 0.0197 | 1.56 |
| Sb a | 0.3503 | 0.0000 | 0.5135 | 0.0111 | 0.0112 | 0.0131 | 0.0118 | 0.93 |
| Sb a | 0.4298 | 0.0000 | 0.4148 | 0.0113 | 0.0115 | 0.0134 | 0.0121 | 0.95 |
| Sb a | 0.3452 | 0.5000 | 0.3166 | 0.0119 | 0.0123 | 0.0142 | 0.0128 | 1.01 |
| Sb a | 0.4344 | 0.5000 | 0.6119 | 0.0113 | 0.0116 | 0.0134 | 0.0121 | 0.96 |
| Sb a | 0.5201 | 0.0000 | 0.7111 | 0.0118 | 0.0119 | 0.0140 | 0.0126 | 0.99 |
| Sb a | 0.4719 | 0.5000 | 0.3764 | 0.0115 | 0.0116 | 0.0135 | 0.0122 | 0.96 |
| Sb a | 0.3935 | 0.5000 | 0.4753 | 0.0111 | 0.0115 | 0.0131 | 0.0119 | 0.94 |
| Sb a | 0.4763 | 0.0000 | 0.5732 | 0.0114 | 0.0114 | 0.0133 | 0.0121 | 0.95 |
| Sb a | 0.3971 | 0.0000 | 0.6723 | 0.0116 | 0.0118 | 0.0137 | 0.0124 | 0.98 |
| Sb a | 0.4829 | 0.5000 | 0.7688 | 0.0134 | 0.0137 | 0.0165 | 0.0145 | 1.15 |
| Sb a | 0.3010 | 0.5000 | 0.1815 | 0.0164 | 0.0168 | 0.0267 | 0.0200 | 1.58 |
| Sb a | 0.6454 | 0.0000 | 0.9026 | 0.0208 | 0.0319 | 0.0441 | 0.0323 | 2.55 |
| Sb a | 0.2592 | 0.0000 | 0.2199 | 0.0146 | 0.0160 | 0.0186 | 0.0164 | 1.30 |
| Sb a | 0.7715 | 0.0000 | 0.8092 | 0.0145 | 0.0146 | 0.0178 | 0.0156 | 1.23 |
| Sb a | 0.2219 | 0.5000 | 0.2782 | 0.0124 | 0.0126 | 0.0143 | 0.0131 | 1.03 |
| Sb a | 0.6061 | 0.5000 | 0.8052 | 0.0144 | 0.0151 | 0.0174 | 0.0156 | 1.23 |
| Sb a | 0.5550 | 0.5000 | 0.2800 | 0.0123 | 0.0128 | 0.0143 | 0.0131 | 1.04 |
| Sb a | 0.3886 | 0.0000 | 0.2785 | 0.0125 | 0.0129 | 0.0147 | 0.0134 | 1.05 |
| Tl a | 0.1133 | 0.0000 | 0.0622 | 0.0327 | 0.0612 | 0.1483 | 0.0807 | 6.37 |
| Tl a | 0.5484 | 0.5000 | 0.8738 | 0.0271 | 0.0299 | 0.0501 | 0.0357 | 2.82 |
| Tl a | 0.2145 | 0.5000 | 0.0265 | 0.0304 | 0.0495 | 0.0569 | 0.0456 | 3.60 |
| Tl a | 0.1834 | 0.5000 | 0.1207 | 0.0250 | 0.0508 | 0.0921 | 0.0560 | 4.42 |
| Tl a | 0.9361 | 0.0000 | 0.9832 | 0.0332 | 0.0502 | 0.0845 | 0.0560 | 4.42 |
| Tl a | 0.8897 | 0.0000 | 0.8743 | 0.0326 | 0.0386 | 0.0431 | 0.0381 | 3.01 |
| Tl a | 0.7692 | 0.0000 | 0.9518 | 0.0350 | 0.0443 | 0.0584 | 0.0459 | 3.62 |
| Tl a | 0.3679 | 0.5000 | 0.1103 | 0.0365 | 0.0733 | 0.0749 | 0.0615 | 4.86 |
| Tl a | 0.3326 | 0.0000 | 0.0151 | 0.0312 | 0.0420 | 0.0649 | 0.0461 | 3.64 |
| Tl a | 0.7267 | 0.5000 | 0.8710 | 0.0233 | 0.0269 | 0.0321 | 0.0274 | 2.17 |
| Tl a | 0.6454 | 0.5000 | 0.9624 | 0.0334 | 0.0353 | 0.0871 | 0.0519 | 4.10 |
| Tl a | 0.5062 | 0.0000 | 0.9285 | 0.0323 | 0.0406 | 0.0654 | 0.0461 | 3.64 |
| Bi a | 0.8568 | 0.5000 | 0.9262 | 0.0311 | 0.0434 | 0.0487 | 0.0411 | 3.24 |
| Bi a | 0.5983 | 0.5000 | 0.4157 | 0.0122 | 0.0123 | 0.0129 | 0.0125 | 0.98 |
| Bi a | 0.6027 | 0.0000 | 0.6124 | 0.0120 | 0.0123 | 0.0130 | 0.0124 | 0.98 |
| Bi a | 0.4711 | 0.0000 | 0.0633 | 0.0273 | 0.0300 | 0.0305 | 0.0293 | 2.31 |
| Bi a | 0.2644 | 0.0000 | 0.0845 | 0.0385 | 0.0434 | 0.0845 | 0.0554 | 4.38 |
| Bi a | 0.0588 | 0.5000 | 0.0099 | 0.0365 | 0.0476 | 0.1796 | 0.0879 | 6.94 |
| Bi a | 0.5910 | 0.0000 | 0.2163 | 0.0159 | 0.0166 | 0.0185 | 0.0170 | 1.34 |
| Bi a | 0.4293 | 0.5000 | 0.2165 | 0.0164 | 0.0168 | 0.0230 | 0.0187 | 1.48 |
| Bi a | 0.4424 | 0.0000 | 0.8116 | 0.0158 | 0.0165 | 0.0185 | 0.0169 | 1.34 |

| T (K) | Mean U of Sb | Mean U of Tl | Mean U of Bi |
| --- | --- | --- | --- |
| 0 | 0.0018 | 0.0024 | 0.0018 |
| 100 | 0.0052 | 0.0166 | 0.0110 |
| 200 | 0.0098 | 0.0329 | 0.0216 |
| 300 | 0.0146 | 0.0492 | 0.0324 |
| 400 | 0.0194 | 0.0656 | 0.0431 |
| 600 | 0.0291 | 0.0984 | 0.0646 |
| 900 | 0.0436 | 0.1476 | 0.0969 |

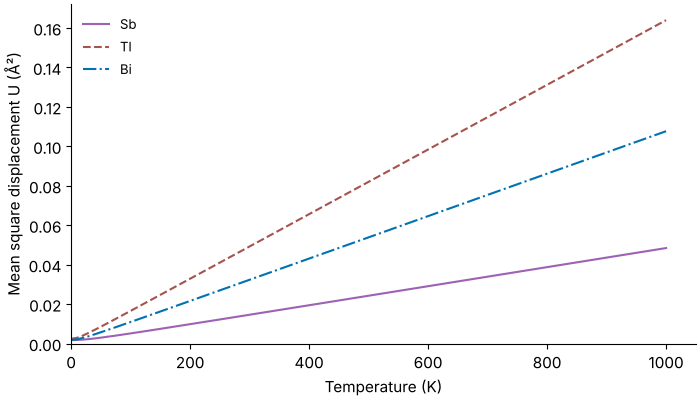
The harmonic mean square displacement along one direction in ordering F2-184, averaged over directions and over each element's atoms. What remains at 0 K is zero-point motion.

### The strongest X-ray line, worked through

For 3 1 −8, d = 3.1168 Å, so 2θ = 28.62° and sin θ/λ = 0.1604 per Å. Each element's sum is over its atoms in the calculated cell of 60, and holds their phases and thermal factors.

| Element | f (electrons) | Sum, real part | Imaginary part |
| --- | --- | --- | --- |
| Sb | 43.39 | 27.504 | −18.863 |
| Tl | 72.04 | 3.671 | −4.676 |
| Bi | 73.47 | 4.424 | −2.097 |

Adding f times each sum gives |F| = 2212.1 electrons. The line's strength is |F|² times the number of equivalent reflections, 4, times the Lorentz and polarisation factor (1 + cos²2θ)/(sin²θ·cos θ) = 29.9. Neutrons have the same form without the factor 1 + cos²2θ.

### Lines

From 2θ = 3.1° to 70°, 147 distinct reflections reach 1% of the strongest for X-rays or for neutrons. Reflections that overlap are listed apart.

| h k l | d (Å) | 2θ (°) | Equivalents | X-ray F (electrons) | X-ray strength (strongest = 100) | Neutron F (fm) | Neutron strength (strongest = 100) |
| --- | --- | --- | --- | --- | --- | --- | --- |
| 0 0 2 | 19.5036 | 4.53 | 2 | 219.5 | 21.1 | 23.2 | 13.3 |
| 0 0 3 | 13.0024 | 6.79 | 2 | 88.7 | 1.5 | 9.6 | 1.0 |
| 0 0 6 | 6.5012 | 13.61 | 2 | 144.9 | 1.0 | 14.5 | 0.6 |
| 1 1 −2 | 4.2387 | 20.94 | 4 | 198.3 | 1.5 | 21.0 | 1.0 |
| 1 1 3 | 4.0529 | 21.91 | 4 | 191.9 | 1.3 | 21.0 | 1.0 |
| 0 0 10 | 3.9007 | 22.78 | 2 | 743.6 | 9.1 | 89.2 | 8.0 |
| 1 1 4 | 3.8964 | 22.80 | 4 | 218.4 | 1.6 | 25.1 | 1.3 |
| 1 1 5 | 3.7224 | 23.89 | 4 | 212.0 | 1.3 | 24.6 | 1.1 |
| 3 1 −3 | 3.7114 | 23.96 | 4 | 205.4 | 1.3 | 22.8 | 0.9 |
| 0 0 11 | 3.5461 | 25.09 | 2 | 413.0 | 2.3 | 50.2 | 2.1 |
| 3 1 3 | 3.5452 | 25.10 | 4 | 231.4 | 1.4 | 27.5 | 1.3 |
| 1 1 −7 | 3.4648 | 25.69 | 4 | 257.4 | 1.7 | 30.4 | 1.5 |
| 6 0 −6 | 3.4636 | 25.70 | 2 | 352.1 | 1.6 | 41.0 | 1.3 |
| 3 1 −6 | 3.3931 | 26.24 | 4 | 210.7 | 1.1 | 25.3 | 1.0 |
| 1 1 7 | 3.3573 | 26.53 | 4 | 311.5 | 2.3 | 36.2 | 2.0 |
| 6 0 −7 | 3.3411 | 26.66 | 2 | 367.5 | 1.6 | 43.3 | 1.4 |
| 1 1 −8 | 3.2832 | 27.14 | 4 | 227.0 | 1.2 | 26.7 | 1.0 |
| 6 0 4 | 3.2713 | 27.24 | 2 | 453.2 | 2.3 | 58.0 | 2.4 |
| 3 1 −7 | 3.2575 | 27.36 | 4 | 962.0 | 20.8 | 121.6 | 21.0 |
| 0 0 12 | 3.2506 | 27.42 | 2 | 302.5 | 1.0 | 37.2 | 1.0 |
| 2 0 11 | 3.2237 | 27.65 | 2 | 329.6 | 1.2 | 38.5 | 1.0 |
| 1 1 8 | 3.1788 | 28.05 | 4 | 467.7 | 4.7 | 56.8 | 4.4 |
| 5 1 −1 | 3.1370 | 28.43 | 4 | 299.0 | 1.9 | 35.4 | 1.7 |
| 5 1 −2 | 3.1365 | 28.43 | 4 | 237.0 | 1.2 | 28.0 | 1.0 |
| 6 0 5 | 3.1360 | 28.44 | 2 | 2226.5 | 51.3 | 279.3 | 51.5 |
| 5 1 0 | 3.1175 | 28.61 | 4 | 300.3 | 1.8 | 36.4 | 1.7 |
| 3 1 −8 | 3.1168 | 28.62 | 4 | 2212.1 | 100.0 | 276.9 | 100.0 |
| 5 1 −3 | 3.1158 | 28.63 | 4 | 232.9 | 1.1 | 28.6 | 1.1 |
| 1 1 −9 | 3.1075 | 28.70 | 4 | 278.5 | 1.6 | 33.3 | 1.4 |
| 5 1 1 | 3.0789 | 28.98 | 4 | 319.1 | 2.0 | 38.5 | 1.9 |
| 5 1 −4 | 3.0763 | 29.00 | 4 | 524.9 | 5.5 | 62.0 | 4.9 |
| 4 0 −12 | 3.0319 | 29.44 | 2 | 326.7 | 1.0 | 37.7 | 0.9 |
| 5 1 2 | 3.0234 | 29.52 | 4 | 436.2 | 3.6 | 53.3 | 3.5 |
| 5 1 −5 | 3.0200 | 29.56 | 4 | 473.7 | 4.3 | 57.2 | 4.0 |
| 1 1 9 | 3.0080 | 29.68 | 4 | 640.8 | 7.8 | 76.8 | 7.2 |
| 6 0 6 | 2.9983 | 29.77 | 2 | 462.7 | 2.0 | 60.2 | 2.2 |
| 2 0 12 | 2.9866 | 29.89 | 2 | 349.1 | 1.1 | 42.6 | 1.1 |
| 3 1 −9 | 2.9755 | 30.01 | 4 | 480.3 | 4.3 | 56.5 | 3.8 |
| 5 1 3 | 2.9538 | 30.23 | 4 | 731.4 | 9.7 | 87.3 | 9.0 |
| 5 1 −6 | 2.9496 | 30.28 | 4 | 249.8 | 1.1 | 31.4 | 1.2 |
| 1 1 −10 | 2.9405 | 30.37 | 4 | 364.3 | 2.4 | 43.7 | 2.2 |
| 5 1 4 | 2.8730 | 31.10 | 4 | 711.5 | 8.7 | 87.2 | 8.5 |
| 3 1 8 | 2.8686 | 31.15 | 4 | 286.3 | 1.4 | 34.4 | 1.3 |
| 6 0 7 | 2.8618 | 31.23 | 2 | 650.3 | 3.6 | 81.6 | 3.7 |
| 1 1 10 | 2.8467 | 31.40 | 4 | 472.8 | 3.7 | 58.3 | 3.7 |
| 3 1 −10 | 2.8367 | 31.51 | 4 | 338.4 | 1.9 | 39.7 | 1.7 |
| 6 0 −11 | 2.7994 | 31.94 | 2 | 587.7 | 2.8 | 72.2 | 2.8 |
| 5 1 5 | 2.7842 | 32.12 | 4 | 548.5 | 4.8 | 68.4 | 4.9 |
| 8 0 −4 | 2.7838 | 32.13 | 2 | 457.2 | 1.7 | 56.7 | 1.7 |
| 1 1 −11 | 2.7835 | 32.13 | 4 | 491.5 | 3.8 | 59.5 | 3.7 |
| 2 0 13 | 2.7808 | 32.16 | 2 | 373.6 | 1.1 | 46.4 | 1.1 |
| 5 1 −8 | 2.7792 | 32.18 | 4 | 261.2 | 1.1 | 33.0 | 1.1 |
| 8 0 −5 | 2.7539 | 32.49 | 2 | 651.1 | 3.3 | 79.4 | 3.2 |
| 3 1 9 | 2.7333 | 32.74 | 4 | 319.7 | 1.6 | 40.4 | 1.7 |
| 6 0 8 | 2.7289 | 32.79 | 2 | 674.8 | 3.5 | 82.6 | 3.4 |
| 8 0 −6 | 2.7118 | 33.01 | 2 | 595.8 | 2.7 | 73.2 | 2.7 |
| 3 1 −11 | 2.7026 | 33.12 | 4 | 292.8 | 1.3 | 36.3 | 1.3 |
| 5 1 6 | 2.6903 | 33.28 | 4 | 269.0 | 1.1 | 33.8 | 1.1 |
| 6 0 −12 | 2.6688 | 33.55 | 2 | 701.9 | 3.6 | 88.3 | 3.8 |
| 8 0 −7 | 2.6590 | 33.68 | 2 | 506.7 | 1.8 | 63.6 | 1.9 |
| 1 1 −12 | 2.6371 | 33.97 | 4 | 458.3 | 3.0 | 57.2 | 3.1 |
| 6 0 9 | 2.6013 | 34.45 | 2 | 561.8 | 2.2 | 68.0 | 2.1 |
| 8 0 −8 | 2.5977 | 34.50 | 2 | 440.1 | 1.3 | 55.4 | 1.4 |
| 7 1 −2 | 2.5889 | 34.62 | 4 | 390.1 | 2.1 | 48.7 | 2.2 |
| 7 1 −3 | 2.5840 | 34.69 | 4 | 426.5 | 2.5 | 53.1 | 2.6 |
| 7 1 −4 | 2.5678 | 34.91 | 4 | 344.0 | 1.6 | 42.6 | 1.6 |
| 6 0 −13 | 2.5440 | 35.25 | 2 | 572.1 | 2.1 | 73.6 | 2.4 |
| 7 1 1 | 2.5371 | 35.35 | 4 | 275.9 | 1.0 | 35.9 | 1.1 |
| 8 0 −9 | 2.5297 | 35.46 | 2 | 424.9 | 1.2 | 52.3 | 1.2 |
| 7 1 2 | 2.4997 | 35.90 | 4 | 341.6 | 1.5 | 45.0 | 1.7 |
| 6 0 10 | 2.4800 | 36.19 | 2 | 395.9 | 1.0 | 51.2 | 1.1 |
| 7 1 3 | 2.4542 | 36.59 | 4 | 341.9 | 1.4 | 43.1 | 1.5 |
| 1 1 13 | 2.4260 | 37.03 | 4 | 465.9 | 2.5 | 59.0 | 2.8 |
| 3 1 12 | 2.3653 | 38.01 | 4 | 1073.9 | 12.7 | 145.4 | 16.3 |
| 2 0 −17 | 2.3252 | 38.69 | 2 | 437.2 | 1.0 | 55.1 | 1.1 |
| 6 0 −15 | 2.3145 | 38.88 | 2 | 1653.0 | 14.3 | 223.2 | 18.4 |
| 1 1 14 | 2.3061 | 39.03 | 4 | 347.2 | 1.3 | 46.6 | 1.6 |
| 3 1 13 | 2.2568 | 39.91 | 4 | 1450.2 | 20.8 | 199.5 | 28.1 |
| 6 0 −16 | 2.2101 | 40.79 | 2 | 770.8 | 2.8 | 109.8 | 4.1 |
| 0 2 0 | 2.1978 | 41.03 | 2 | 2628.4 | 32.2 | 357.3 | 42.8 |
| 2 0 −18 | 2.1970 | 41.05 | 2 | 440.2 | 0.9 | 57.1 | 1.1 |
| 9 1 −3 | 2.1673 | 41.64 | 4 | 1563.9 | 22.1 | 218.5 | 31.2 |
| 9 1 −2 | 2.1662 | 41.66 | 4 | 1183.7 | 12.6 | 163.8 | 17.5 |
| 9 1 −1 | 2.1586 | 41.81 | 4 | 549.3 | 2.7 | 73.1 | 3.5 |
| 9 1 −5 | 2.1494 | 42.00 | 4 | 293.4 | 0.8 | 40.6 | 1.1 |
| 3 1 −17 | 2.0397 | 44.38 | 4 | 498.4 | 1.9 | 70.4 | 2.9 |
| 6 0 15 | 1.9751 | 45.91 | 2 | 907.3 | 3.0 | 129.4 | 4.6 |
| 3 1 −18 | 1.9529 | 46.46 | 4 | 860.2 | 5.2 | 124.4 | 8.3 |
| 0 0 20 | 1.9504 | 46.53 | 2 | 1550.0 | 8.4 | 219.2 | 12.9 |
| 0 2 10 | 1.9148 | 47.44 | 4 | 569.6 | 2.2 | 82.6 | 3.6 |
| 9 1 7 | 1.9103 | 47.56 | 4 | 390.5 | 1.0 | 56.5 | 1.7 |
| 6 0 16 | 1.8930 | 48.02 | 2 | 488.8 | 0.8 | 70.3 | 1.3 |
| 9 1 −13 | 1.8791 | 48.40 | 4 | 621.1 | 2.5 | 89.0 | 4.0 |
| 0 2 11 | 1.8681 | 48.70 | 4 | 327.0 | 0.7 | 46.5 | 1.1 |
| 9 1 8 | 1.8654 | 48.78 | 4 | 466.7 | 1.4 | 67.2 | 2.2 |
| 12 0 −7 | 1.8436 | 49.40 | 2 | 548.5 | 0.9 | 76.8 | 1.4 |
| 12 0 −8 | 1.8274 | 49.86 | 2 | 474.2 | 0.7 | 68.2 | 1.1 |
| 6 2 4 | 1.8243 | 49.95 | 4 | 393.9 | 0.9 | 60.5 | 1.7 |
| 6 2 5 | 1.7998 | 50.68 | 4 | 1763.5 | 18.0 | 260.2 | 31.6 |
| 12 0 −10 | 1.7851 | 51.13 | 2 | 1465.6 | 6.1 | 216.6 | 10.8 |
| 6 2 6 | 1.7726 | 51.52 | 4 | 375.0 | 0.8 | 58.1 | 1.5 |
| 7 1 14 | 1.7713 | 51.56 | 4 | 381.9 | 0.8 | 52.6 | 1.3 |
| 12 0 −11 | 1.7596 | 51.92 | 2 | 854.9 | 2.0 | 131.3 | 3.9 |
| 6 2 7 | 1.7431 | 52.45 | 4 | 491.4 | 1.3 | 71.8 | 2.3 |
| 6 2 −11 | 1.7287 | 52.92 | 4 | 436.1 | 1.0 | 61.0 | 1.6 |
| 8 2 −5 | 1.7178 | 53.29 | 4 | 468.3 | 1.1 | 64.8 | 1.8 |
| 6 2 8 | 1.7117 | 53.49 | 4 | 486.6 | 1.2 | 67.6 | 2.0 |
| 8 2 −6 | 1.7074 | 53.63 | 4 | 412.9 | 0.9 | 57.7 | 1.4 |
| 6 2 −12 | 1.6965 | 54.01 | 4 | 528.6 | 1.4 | 75.9 | 2.4 |
| 6 2 9 | 1.6788 | 54.62 | 4 | 388.1 | 0.7 | 52.4 | 1.1 |
| 6 2 −13 | 1.6631 | 55.18 | 4 | 442.2 | 0.9 | 65.0 | 1.7 |
| 9 1 −19 | 1.6044 | 57.39 | 4 | 371.3 | 0.6 | 53.4 | 1.1 |
| 12 0 9 | 1.6021 | 57.48 | 2 | 571.1 | 0.7 | 89.5 | 1.5 |
| 6 2 −15 | 1.5937 | 57.81 | 4 | 1333.7 | 7.6 | 206.2 | 16.0 |
| 12 0 10 | 1.5680 | 58.85 | 2 | 1438.9 | 4.3 | 224.6 | 9.3 |
| 9 1 −20 | 1.5605 | 59.16 | 4 | 496.5 | 1.0 | 72.7 | 1.9 |
| 6 2 −16 | 1.5584 | 59.25 | 4 | 686.4 | 1.9 | 111.5 | 4.5 |
| 3 1 22 | 1.5545 | 59.41 | 4 | 447.2 | 0.8 | 72.8 | 1.9 |
| 6 0 −25 | 1.5315 | 60.39 | 2 | 851.8 | 1.4 | 135.5 | 3.2 |
| 9 1 −21 | 1.5178 | 61.00 | 4 | 593.3 | 1.3 | 89.0 | 2.8 |
| 3 1 23 | 1.4998 | 61.81 | 4 | 1036.7 | 4.0 | 164.6 | 9.2 |
| 11 1 12 | 1.4991 | 61.84 | 4 | 484.9 | 0.9 | 70.5 | 1.7 |
| 6 0 −26 | 1.4784 | 62.80 | 2 | 826.0 | 1.2 | 132.2 | 2.9 |
| 9 1 −22 | 1.4762 | 62.91 | 4 | 547.0 | 1.1 | 85.1 | 2.4 |
| 6 2 15 | 1.4690 | 63.25 | 4 | 749.7 | 2.0 | 120.7 | 4.8 |
| 12 0 −20 | 1.4672 | 63.34 | 2 | 562.4 | 0.6 | 93.0 | 1.4 |
| 9 1 17 | 1.4639 | 63.50 | 4 | 985.4 | 3.4 | 157.4 | 8.1 |
| 0 2 20 | 1.4588 | 63.75 | 4 | 1257.6 | 5.5 | 200.0 | 13.0 |
| 9 1 −23 | 1.4360 | 64.88 | 4 | 964.8 | 3.1 | 159.0 | 8.0 |
| 6 2 16 | 1.4343 | 64.97 | 4 | 412.0 | 0.6 | 66.3 | 1.4 |
| 12 0 −21 | 1.4332 | 65.02 | 2 | 700.8 | 0.8 | 111.8 | 2.0 |
| 9 1 18 | 1.4241 | 65.49 | 4 | 762.5 | 1.9 | 127.1 | 5.1 |
| 0 2 21 | 1.4187 | 65.77 | 4 | 370.0 | 0.4 | 66.6 | 1.4 |
| 12 2 −7 | 1.4124 | 66.10 | 4 | 411.8 | 0.5 | 64.3 | 1.3 |
| 12 2 −8 | 1.4051 | 66.49 | 4 | 357.4 | 0.4 | 57.7 | 1.0 |
| 15 1 −8 | 1.4036 | 66.57 | 4 | 388.3 | 0.5 | 59.7 | 1.1 |
| 3 3 −7 | 1.4026 | 66.62 | 4 | 704.3 | 1.6 | 119.0 | 4.3 |
| 9 1 −24 | 1.3970 | 66.92 | 4 | 348.6 | 0.4 | 60.0 | 1.1 |
| 3 3 −8 | 1.3908 | 67.27 | 4 | 1447.0 | 6.4 | 237.8 | 17.1 |
| 12 2 −10 | 1.3856 | 67.55 | 4 | 1242.0 | 4.7 | 204.8 | 12.6 |
| 15 1 2 | 1.3785 | 67.94 | 4 | 1416.8 | 6.0 | 233.7 | 16.3 |
| 5 3 3 | 1.3753 | 68.12 | 4 | 397.8 | 0.5 | 58.9 | 1.0 |
| 12 2 −11 | 1.3736 | 68.22 | 4 | 738.0 | 1.6 | 127.2 | 4.8 |
| 5 3 4 | 1.3669 | 68.60 | 4 | 387.3 | 0.4 | 59.7 | 1.0 |
| 15 1 3 | 1.3668 | 68.61 | 4 | 561.2 | 0.9 | 97.6 | 2.8 |
| 6 0 25 | 1.3577 | 69.13 | 2 | 903.0 | 1.2 | 150.0 | 3.3 |
| 3 1 −28 | 1.3448 | 69.89 | 4 | 1023.0 | 3.0 | 169.2 | 8.2 |

## Ordering F2-48

DFT's static cell, in Cm, has a = 22.410, b = 4.354 and c = 39.612 Å, with α = 90.0°, β = 99.4° and γ = 90.0°. The thermal strain comes from the learned potential's phonons in twelve strained cells. To first order it is the elastic compliance times Σ E·γ/V, where E is a mode's energy with its zero-point part, γ its Grüneisen tensor and V the volume. At 300 K that gives 0.58%, 0.28% and 0.67% along a, b and c. The cell then has a = 22.539, b = 4.366 and c = 39.876 Å, with α = 90.0°, β = 100.0° and γ = 90.0°, which is 1.3% larger in volume. The fractional coordinates are left as DFT's.

### Thermal motion

An atom of mass m has U = Σ E·e·e*/(m·ω²), averaged over the mesh's wave vectors and summed over the branches, where E is a mode's energy with its zero-point part and e the atom's part of its eigenvector. These come from the learned potential's harmonic phonons, on a mesh of 18×8×2. A finite mesh misses a little of the longest waves' motion. At 300 K the distinct sites have the following, in Å², with B = 8π²U for the mean.

| Element and Wyckoff letter | x | y | z | Least U | Middle | Greatest | Mean U | B |
| --- | --- | --- | --- | --- | --- | --- | --- | --- |
| Sb a | 0.6839 | 0.0000 | 0.5158 | 0.0112 | 0.0115 | 0.0137 | 0.0121 | 0.96 |
| Sb a | 0.1794 | 0.0000 | 0.3159 | 0.0114 | 0.0117 | 0.0136 | 0.0122 | 0.97 |
| Sb a | 0.7683 | 0.5000 | 0.6119 | 0.0110 | 0.0110 | 0.0130 | 0.0117 | 0.92 |
| Sb a | 0.8519 | 0.0000 | 0.7098 | 0.0114 | 0.0118 | 0.0136 | 0.0122 | 0.97 |
| Sb a | 0.8553 | 0.5000 | 0.9239 | 0.0333 | 0.0437 | 0.0586 | 0.0452 | 3.57 |
| Sb a | 0.3106 | 0.0000 | 0.3747 | 0.0117 | 0.0119 | 0.0149 | 0.0129 | 1.01 |
| Sb a | 0.7276 | 0.5000 | 0.4775 | 0.0117 | 0.0117 | 0.0130 | 0.0121 | 0.96 |
| Sb a | 0.3122 | 0.5000 | 0.5737 | 0.0110 | 0.0110 | 0.0127 | 0.0116 | 0.91 |
| Sb a | 0.7297 | 0.0000 | 0.6704 | 0.0114 | 0.0114 | 0.0133 | 0.0120 | 0.95 |
| Sb a | 0.8147 | 0.5000 | 0.7695 | 0.0131 | 0.0134 | 0.0183 | 0.0149 | 1.18 |
| Sb a | 0.1423 | 0.0000 | 0.1804 | 0.0141 | 0.0144 | 0.0164 | 0.0150 | 1.18 |
| Sb a | 0.5171 | 0.5000 | 0.5152 | 0.0111 | 0.0113 | 0.0136 | 0.0120 | 0.95 |
| Sb a | 0.5139 | 0.0000 | 0.3160 | 0.0116 | 0.0117 | 0.0134 | 0.0122 | 0.97 |
| Sb a | 0.6018 | 0.0000 | 0.6126 | 0.0109 | 0.0111 | 0.0130 | 0.0117 | 0.92 |
| Sb a | 0.6860 | 0.5000 | 0.7087 | 0.0115 | 0.0116 | 0.0136 | 0.0122 | 0.96 |
| Sb a | 0.6419 | 0.0000 | 0.3742 | 0.0119 | 0.0123 | 0.0144 | 0.0129 | 1.02 |
| Sb a | 0.5615 | 0.0000 | 0.4772 | 0.0114 | 0.0118 | 0.0137 | 0.0123 | 0.97 |
| Sb a | 0.6454 | 0.5000 | 0.5742 | 0.0108 | 0.0110 | 0.0125 | 0.0114 | 0.90 |
| Sb a | 0.5627 | 0.5000 | 0.6712 | 0.0111 | 0.0114 | 0.0132 | 0.0119 | 0.94 |
| Sb a | 0.6480 | 0.0000 | 0.7654 | 0.0139 | 0.0140 | 0.0170 | 0.0150 | 1.18 |
| Sb a | 0.3512 | 0.0000 | 0.5147 | 0.0113 | 0.0113 | 0.0136 | 0.0121 | 0.95 |
| Sb a | 0.4312 | 0.0000 | 0.4138 | 0.0115 | 0.0119 | 0.0139 | 0.0125 | 0.98 |
| Sb a | 0.3468 | 0.5000 | 0.3163 | 0.0118 | 0.0119 | 0.0135 | 0.0124 | 0.98 |
| Sb a | 0.4346 | 0.5000 | 0.6123 | 0.0109 | 0.0111 | 0.0128 | 0.0116 | 0.92 |
| Sb a | 0.5190 | 0.0000 | 0.7098 | 0.0114 | 0.0115 | 0.0134 | 0.0121 | 0.95 |
| Sb a | 0.4736 | 0.5000 | 0.3752 | 0.0115 | 0.0116 | 0.0145 | 0.0125 | 0.99 |
| Sb a | 0.3949 | 0.5000 | 0.4761 | 0.0116 | 0.0117 | 0.0135 | 0.0123 | 0.97 |
| Sb a | 0.4790 | 0.0000 | 0.5743 | 0.0108 | 0.0110 | 0.0127 | 0.0115 | 0.91 |
| Sb a | 0.3964 | 0.0000 | 0.6717 | 0.0112 | 0.0113 | 0.0132 | 0.0119 | 0.94 |
| Sb a | 0.4781 | 0.5000 | 0.7678 | 0.0129 | 0.0133 | 0.0165 | 0.0142 | 1.12 |
| Sb a | 0.3058 | 0.5000 | 0.1816 | 0.0145 | 0.0158 | 0.0163 | 0.0155 | 1.23 |
| Sb a | 0.2633 | 0.0000 | 0.2209 | 0.0132 | 0.0132 | 0.0158 | 0.0141 | 1.11 |
| Sb a | 0.7678 | 0.0000 | 0.8070 | 0.0144 | 0.0150 | 0.0176 | 0.0157 | 1.24 |
| Sb a | 0.2241 | 0.5000 | 0.2778 | 0.0114 | 0.0119 | 0.0138 | 0.0124 | 0.98 |
| Sb a | 0.5950 | 0.0000 | 0.2184 | 0.0133 | 0.0146 | 0.0181 | 0.0153 | 1.21 |
| Sb a | 0.5573 | 0.5000 | 0.2769 | 0.0116 | 0.0120 | 0.0138 | 0.0124 | 0.98 |
| Sb a | 0.4275 | 0.5000 | 0.2192 | 0.0141 | 0.0152 | 0.0202 | 0.0165 | 1.30 |
| Sb a | 0.4372 | 0.0000 | 0.8078 | 0.0138 | 0.0155 | 0.0172 | 0.0155 | 1.22 |
| Sb a | 0.3911 | 0.0000 | 0.2779 | 0.0116 | 0.0122 | 0.0140 | 0.0126 | 0.99 |
| Tl a | 0.5229 | 0.5000 | 0.1189 | 0.0206 | 0.0300 | 0.0775 | 0.0427 | 3.37 |
| Tl a | 0.4873 | 0.0000 | 0.0555 | 0.0369 | 0.0393 | 0.0447 | 0.0403 | 3.18 |
| Tl a | 0.5342 | 0.5000 | 0.8737 | 0.0272 | 0.0454 | 0.0915 | 0.0547 | 4.32 |
| Tl a | 0.2215 | 0.5000 | 0.0392 | 0.0260 | 0.0391 | 0.0511 | 0.0387 | 3.06 |
| Tl a | 0.1618 | 0.5000 | 0.1178 | 0.0282 | 0.0333 | 0.0446 | 0.0354 | 2.79 |
| Tl a | 0.9384 | 0.0000 | 0.9826 | 0.0341 | 0.0394 | 0.0437 | 0.0390 | 3.08 |
| Tl a | 0.8842 | 0.0000 | 0.8708 | 0.0230 | 0.0390 | 0.0408 | 0.0343 | 2.71 |
| Tl a | 0.7791 | 0.0000 | 0.9588 | 0.0388 | 0.0441 | 0.0530 | 0.0453 | 3.58 |
| Tl a | 0.7279 | 0.5000 | 0.8726 | 0.0304 | 0.0432 | 0.0449 | 0.0395 | 3.12 |
| Tl a | 0.6593 | 0.5000 | 0.9642 | 0.0487 | 0.0507 | 0.1185 | 0.0726 | 5.73 |
| Tl a | 0.2777 | 0.0000 | 0.1100 | 0.0267 | 0.0330 | 0.0450 | 0.0349 | 2.76 |
| Tl a | 0.0785 | 0.5000 | 0.0001 | 0.0314 | 0.0591 | 0.0747 | 0.0551 | 4.35 |
| Bi a | 0.2658 | 0.5000 | 0.4151 | 0.0124 | 0.0126 | 0.0131 | 0.0127 | 1.00 |
| Bi a | 0.1082 | 0.0000 | 0.0610 | 0.0289 | 0.0306 | 0.0695 | 0.0430 | 3.39 |
| Bi a | 0.5984 | 0.5000 | 0.4152 | 0.0124 | 0.0125 | 0.0129 | 0.0126 | 1.00 |
| Bi a | 0.4700 | 0.0000 | 0.1769 | 0.0174 | 0.0190 | 0.0260 | 0.0208 | 1.64 |
| Bi a | 0.3760 | 0.5000 | 0.0849 | 0.0262 | 0.0300 | 0.0386 | 0.0316 | 2.50 |
| Bi a | 0.3370 | 0.0000 | 0.0298 | 0.0328 | 0.0366 | 0.0380 | 0.0358 | 2.82 |
| Bi a | 0.6408 | 0.0000 | 0.9035 | 0.0455 | 0.0487 | 0.0672 | 0.0538 | 4.25 |
| Bi a | 0.4929 | 0.0000 | 0.9279 | 0.0337 | 0.0577 | 0.0660 | 0.0525 | 4.14 |
| Bi a | 0.6050 | 0.5000 | 0.8067 | 0.0149 | 0.0172 | 0.0177 | 0.0166 | 1.31 |

| T (K) | Mean U of Sb | Mean U of Tl | Mean U of Bi |
| --- | --- | --- | --- |
| 0 | 0.0017 | 0.0024 | 0.0019 |
| 100 | 0.0049 | 0.0150 | 0.0105 |
| 200 | 0.0093 | 0.0296 | 0.0207 |
| 300 | 0.0138 | 0.0444 | 0.0310 |
| 400 | 0.0183 | 0.0591 | 0.0413 |
| 600 | 0.0274 | 0.0887 | 0.0620 |
| 900 | 0.0410 | 0.1330 | 0.0929 |

### The strongest X-ray line, worked through

For 3 1 −8, d = 3.1213 Å, so 2θ = 28.58° and sin θ/λ = 0.1602 per Å. Each element's sum is over its atoms in the calculated cell of 60, and holds their phases and thermal factors.

| Element | f (electrons) | Sum, real part | Imaginary part |
| --- | --- | --- | --- |
| Sb | 43.41 | 27.793 | −19.023 |
| Tl | 72.06 | 4.404 | −4.020 |
| Bi | 73.49 | 5.546 | −3.633 |

Adding f times each sum gives |F| = 2375.0 electrons. The line's strength is |F|² times the number of equivalent reflections, 4, times the Lorentz and polarisation factor (1 + cos²2θ)/(sin²θ·cos θ) = 30.0. Neutrons have the same form without the factor 1 + cos²2θ.

### Lines

From 2θ = 3.1° to 70°, 127 distinct reflections reach 1% of the strongest for X-rays or for neutrons. Reflections that overlap are listed apart.

| h k l | d (Å) | 2θ (°) | Equivalents | X-ray F (electrons) | X-ray strength (strongest = 100) | Neutron F (fm) | Neutron strength (strongest = 100) |
| --- | --- | --- | --- | --- | --- | --- | --- |
| 0 0 2 | 19.6320 | 4.50 | 2 | 248.8 | 23.7 | 25.3 | 14.0 |
| 0 0 3 | 13.0880 | 6.75 | 2 | 99.5 | 1.7 | 9.8 | 0.9 |
| 2 0 0 | 11.0965 | 7.96 | 2 | 99.7 | 1.2 | 10.1 | 0.7 |
| 0 0 6 | 6.5440 | 13.52 | 2 | 161.1 | 1.1 | 16.2 | 0.6 |
| 1 1 −3 | 4.1122 | 21.59 | 4 | 182.0 | 1.1 | 20.2 | 0.8 |
| 0 0 10 | 3.9264 | 22.63 | 2 | 681.4 | 6.7 | 82.0 | 6.0 |
| 1 1 4 | 3.8784 | 22.91 | 4 | 194.6 | 1.1 | 21.2 | 0.8 |
| 0 0 11 | 3.5695 | 24.93 | 2 | 467.9 | 2.6 | 57.2 | 2.4 |
| 3 1 3 | 3.5315 | 25.20 | 4 | 318.7 | 2.4 | 38.3 | 2.1 |
| 1 1 −7 | 3.4611 | 25.72 | 4 | 273.1 | 1.7 | 31.2 | 1.4 |
| 1 1 7 | 3.3504 | 26.58 | 4 | 296.4 | 1.8 | 34.2 | 1.5 |
| 1 1 −8 | 3.2825 | 27.14 | 4 | 310.1 | 1.9 | 37.6 | 1.8 |
| 3 1 5 | 3.2798 | 27.17 | 4 | 245.2 | 1.2 | 27.1 | 0.9 |
| 6 0 4 | 3.2777 | 27.18 | 2 | 406.7 | 1.6 | 51.9 | 1.7 |
| 3 1 −7 | 3.2596 | 27.34 | 4 | 838.4 | 13.7 | 108.5 | 14.6 |
| 1 1 8 | 3.1748 | 28.08 | 4 | 357.2 | 2.3 | 42.9 | 2.2 |
| 6 0 5 | 3.1416 | 28.39 | 2 | 2222.6 | 44.4 | 278.9 | 44.9 |
| 3 1 −8 | 3.1213 | 28.58 | 4 | 2375.0 | 100.0 | 296.0 | 100.0 |
| 5 1 0 | 3.1125 | 28.66 | 4 | 277.2 | 1.4 | 31.2 | 1.1 |
| 1 1 −9 | 3.1093 | 28.69 | 4 | 375.9 | 2.5 | 45.4 | 2.3 |
| 5 1 −4 | 3.0773 | 28.99 | 4 | 319.1 | 1.8 | 38.9 | 1.7 |
| 5 1 −5 | 3.0229 | 29.53 | 4 | 318.6 | 1.7 | 39.3 | 1.7 |
| 0 0 13 | 3.0203 | 29.55 | 2 | 393.8 | 1.3 | 46.3 | 1.1 |
| 5 1 2 | 3.0175 | 29.58 | 4 | 463.5 | 3.5 | 56.2 | 3.4 |
| 1 1 9 | 3.0063 | 29.69 | 4 | 433.3 | 3.1 | 52.2 | 2.9 |
| 6 0 6 | 3.0034 | 29.72 | 2 | 657.6 | 3.5 | 84.0 | 3.7 |
| 2 0 12 | 2.9997 | 29.76 | 2 | 426.3 | 1.5 | 50.9 | 1.4 |
| 3 1 −9 | 2.9818 | 29.94 | 4 | 676.1 | 7.3 | 80.3 | 6.7 |
| 4 0 10 | 2.9700 | 30.06 | 2 | 359.6 | 1.0 | 42.4 | 0.9 |
| 5 1 −6 | 2.9544 | 30.23 | 4 | 296.5 | 1.4 | 36.3 | 1.4 |
| 5 1 3 | 2.9479 | 30.29 | 4 | 736.5 | 8.5 | 88.9 | 8.1 |
| 1 1 −10 | 2.9442 | 30.33 | 4 | 266.5 | 1.1 | 34.0 | 1.2 |
| 5 1 −7 | 2.8748 | 31.08 | 4 | 314.2 | 1.5 | 37.9 | 1.4 |
| 5 1 4 | 2.8675 | 31.17 | 4 | 797.5 | 9.4 | 97.9 | 9.3 |
| 6 0 7 | 2.8666 | 31.18 | 2 | 603.7 | 2.7 | 75.2 | 2.7 |
| 3 1 8 | 2.8646 | 31.20 | 4 | 383.9 | 2.2 | 46.6 | 2.1 |
| 1 1 10 | 2.8471 | 31.40 | 4 | 349.3 | 1.8 | 43.3 | 1.8 |
| 3 1 −10 | 2.8445 | 31.42 | 4 | 456.0 | 3.0 | 56.1 | 3.0 |
| 8 0 −4 | 2.8005 | 31.93 | 2 | 632.6 | 2.8 | 77.5 | 2.8 |
| 2 0 13 | 2.7934 | 32.01 | 2 | 567.3 | 2.2 | 69.3 | 2.2 |
| 5 1 −8 | 2.7872 | 32.09 | 4 | 390.7 | 2.1 | 47.5 | 2.1 |
| 5 1 5 | 2.7794 | 32.18 | 4 | 694.2 | 6.6 | 85.1 | 6.6 |
| 8 0 −5 | 2.7720 | 32.27 | 2 | 774.4 | 4.1 | 95.1 | 4.1 |
| 6 0 8 | 2.7336 | 32.73 | 2 | 381.5 | 1.0 | 47.8 | 1.0 |
| 8 0 −6 | 2.7310 | 32.77 | 2 | 765.3 | 3.9 | 93.8 | 3.9 |
| 3 1 9 | 2.7308 | 32.77 | 4 | 366.1 | 1.8 | 45.3 | 1.8 |
| 3 1 −11 | 2.7115 | 33.01 | 4 | 461.9 | 2.8 | 55.4 | 2.7 |
| 1 1 11 | 2.6979 | 33.18 | 4 | 390.6 | 2.0 | 47.5 | 1.9 |
| 6 0 −12 | 2.6952 | 33.21 | 2 | 441.0 | 1.2 | 54.5 | 1.3 |
| 5 1 −9 | 2.6944 | 33.22 | 4 | 341.8 | 1.5 | 42.5 | 1.6 |
| 5 1 6 | 2.6862 | 33.33 | 4 | 332.2 | 1.4 | 41.8 | 1.5 |
| 8 0 −7 | 2.6793 | 33.42 | 2 | 630.3 | 2.5 | 78.1 | 2.6 |
| 8 0 −8 | 2.6187 | 34.21 | 2 | 595.1 | 2.1 | 73.0 | 2.2 |
| 2 0 14 | 2.6129 | 34.29 | 2 | 491.3 | 1.4 | 61.6 | 1.5 |
| 3 1 −12 | 2.5843 | 34.68 | 4 | 326.9 | 1.2 | 41.8 | 1.4 |
| 1 1 12 | 2.5590 | 35.04 | 4 | 325.4 | 1.2 | 39.9 | 1.2 |
| 8 0 −9 | 2.5511 | 35.15 | 2 | 438.8 | 1.1 | 54.5 | 1.1 |
| 7 1 1 | 2.5367 | 35.36 | 4 | 352.0 | 1.4 | 44.4 | 1.5 |
| 7 1 2 | 2.4988 | 35.91 | 4 | 385.5 | 1.6 | 47.7 | 1.7 |
| 5 1 8 | 2.4941 | 35.98 | 4 | 316.1 | 1.1 | 38.7 | 1.1 |
| 0 0 16 | 2.4540 | 36.59 | 2 | 451.5 | 1.1 | 56.8 | 1.2 |
| 3 1 12 | 2.3665 | 37.99 | 4 | 970.7 | 9.0 | 133.1 | 11.9 |
| 2 0 −17 | 2.3442 | 38.37 | 2 | 460.7 | 1.0 | 58.7 | 1.1 |
| 6 0 −15 | 2.3376 | 38.48 | 2 | 1574.7 | 11.5 | 214.3 | 15.1 |
| 0 0 17 | 2.3096 | 38.96 | 2 | 474.0 | 1.0 | 61.8 | 1.2 |
| 3 1 13 | 2.2589 | 39.88 | 4 | 1563.8 | 21.0 | 214.2 | 28.3 |
| 6 0 −16 | 2.2321 | 40.38 | 2 | 944.9 | 3.7 | 131.5 | 5.2 |
| 0 2 0 | 2.1828 | 41.33 | 2 | 2642.3 | 27.7 | 359.8 | 37.4 |
| 9 1 −3 | 2.1721 | 41.54 | 4 | 1625.8 | 20.7 | 226.2 | 29.3 |
| 9 1 −2 | 2.1703 | 41.58 | 4 | 1173.0 | 10.8 | 164.4 | 15.5 |
| 9 1 −1 | 2.1618 | 41.75 | 4 | 372.3 | 1.1 | 50.9 | 1.5 |
| 3 1 −17 | 2.0507 | 44.13 | 4 | 435.5 | 1.3 | 61.3 | 1.9 |
| 6 0 −18 | 2.0412 | 44.34 | 2 | 468.1 | 0.7 | 65.2 | 1.1 |
| 6 0 15 | 1.9800 | 45.79 | 2 | 938.8 | 2.8 | 133.1 | 4.3 |
| 3 1 −18 | 1.9639 | 46.19 | 4 | 912.7 | 5.1 | 130.8 | 8.1 |
| 0 0 20 | 1.9632 | 46.20 | 2 | 1344.8 | 5.6 | 192.4 | 8.8 |
| 6 0 −19 | 1.9551 | 46.41 | 2 | 521.3 | 0.8 | 68.7 | 1.1 |
| 9 1 7 | 1.9106 | 47.55 | 4 | 369.8 | 0.8 | 54.8 | 1.4 |
| 0 2 10 | 1.9078 | 47.63 | 4 | 532.3 | 1.6 | 77.2 | 2.7 |
| 9 1 −13 | 1.8908 | 48.08 | 4 | 614.2 | 2.1 | 88.6 | 3.5 |
| 0 0 21 | 1.8697 | 48.66 | 2 | 653.6 | 1.2 | 98.0 | 2.1 |
| 9 1 8 | 1.8658 | 48.77 | 4 | 431.3 | 1.0 | 63.1 | 1.7 |
| 0 2 11 | 1.8622 | 48.87 | 4 | 348.9 | 0.7 | 50.5 | 1.1 |
| 5 1 16 | 1.8218 | 50.03 | 4 | 423.1 | 0.9 | 57.4 | 1.4 |
| 6 2 4 | 1.8168 | 50.17 | 4 | 354.1 | 0.6 | 54.3 | 1.2 |
| 12 0 −10 | 1.7984 | 50.72 | 2 | 1330.9 | 4.4 | 200.1 | 8.1 |
| 6 2 5 | 1.7926 | 50.90 | 4 | 1734.8 | 14.9 | 257.0 | 26.7 |
| 12 0 −11 | 1.7733 | 51.49 | 2 | 1005.9 | 2.4 | 149.8 | 4.4 |
| 6 2 6 | 1.7657 | 51.73 | 4 | 524.1 | 1.3 | 79.2 | 2.5 |
| 5 1 17 | 1.7549 | 52.07 | 4 | 387.6 | 0.7 | 54.4 | 1.2 |
| 6 2 7 | 1.7367 | 52.66 | 4 | 458.0 | 1.0 | 66.2 | 1.7 |
| 8 2 −4 | 1.7216 | 53.16 | 4 | 458.6 | 0.9 | 64.1 | 1.5 |
| 2 2 13 | 1.7200 | 53.21 | 4 | 433.7 | 0.8 | 60.5 | 1.4 |
| 8 2 −5 | 1.7149 | 53.38 | 4 | 569.1 | 1.4 | 79.7 | 2.4 |
| 8 2 −6 | 1.7051 | 53.71 | 4 | 568.6 | 1.4 | 79.3 | 2.3 |
| 8 2 −7 | 1.6923 | 54.15 | 4 | 463.4 | 0.9 | 65.4 | 1.6 |
| 8 2 −8 | 1.6767 | 54.70 | 4 | 443.0 | 0.8 | 61.4 | 1.4 |
| 11 1 −14 | 1.6584 | 55.35 | 4 | 461.8 | 0.9 | 64.8 | 1.5 |
| 11 1 −15 | 1.6265 | 56.54 | 4 | 497.6 | 1.0 | 70.8 | 1.7 |
| 6 2 −15 | 1.5954 | 57.74 | 4 | 1267.5 | 6.0 | 198.3 | 13.0 |
| 11 1 −16 | 1.5937 | 57.81 | 4 | 507.1 | 1.0 | 72.0 | 1.7 |
| 13 1 0 | 1.5899 | 57.96 | 4 | 437.4 | 0.7 | 61.7 | 1.2 |
| 12 0 10 | 1.5708 | 58.73 | 2 | 1428.3 | 3.6 | 223.2 | 8.0 |
| 6 2 −16 | 1.5606 | 59.15 | 4 | 822.2 | 2.4 | 130.8 | 5.4 |
| 3 1 22 | 1.5596 | 59.19 | 4 | 349.9 | 0.4 | 57.1 | 1.0 |
| 9 1 15 | 1.5487 | 59.65 | 4 | 424.7 | 0.6 | 61.0 | 1.2 |
| 6 0 −25 | 1.5459 | 59.77 | 2 | 890.7 | 1.4 | 139.3 | 3.0 |
| 3 1 23 | 1.5050 | 61.57 | 4 | 1177.7 | 4.5 | 184.9 | 10.2 |
| 6 0 −26 | 1.4922 | 62.16 | 2 | 787.6 | 1.0 | 127.1 | 2.4 |
| 12 0 −20 | 1.4813 | 62.67 | 2 | 665.2 | 0.7 | 106.4 | 1.7 |
| 6 2 15 | 1.4666 | 63.37 | 4 | 784.4 | 1.9 | 125.5 | 4.5 |
| 9 1 17 | 1.4654 | 63.42 | 4 | 808.1 | 2.0 | 130.0 | 4.8 |
| 0 2 20 | 1.4597 | 63.70 | 4 | 1100.0 | 3.6 | 177.7 | 9.0 |
| 9 1 −23 | 1.4476 | 64.30 | 4 | 1149.7 | 3.9 | 187.0 | 9.8 |
| 12 0 −21 | 1.4471 | 64.32 | 2 | 586.3 | 0.5 | 95.5 | 1.3 |
| 9 1 18 | 1.4257 | 65.41 | 4 | 995.5 | 2.8 | 163.1 | 7.3 |
| 0 2 21 | 1.4200 | 65.70 | 4 | 581.3 | 0.9 | 98.0 | 2.6 |
| 3 3 −7 | 1.3950 | 67.03 | 4 | 621.4 | 1.0 | 108.2 | 3.1 |
| 12 2 −10 | 1.3880 | 67.42 | 4 | 1120.1 | 3.3 | 189.0 | 9.4 |
| 3 3 −8 | 1.3836 | 67.66 | 4 | 1535.3 | 6.2 | 251.7 | 16.6 |
| 15 1 2 | 1.3816 | 67.77 | 4 | 1301.6 | 4.4 | 215.7 | 12.1 |
| 12 2 −11 | 1.3764 | 68.06 | 4 | 870.9 | 2.0 | 145.2 | 5.5 |
| 15 1 3 | 1.3695 | 68.45 | 4 | 813.7 | 1.7 | 139.0 | 5.0 |
| 5 3 3 | 1.3674 | 68.57 | 4 | 417.5 | 0.4 | 63.1 | 1.0 |
| 6 0 25 | 1.3626 | 68.85 | 2 | 848.3 | 0.9 | 141.2 | 2.5 |
| 5 3 4 | 1.3591 | 69.05 | 4 | 439.5 | 0.5 | 68.0 | 1.2 |
| 3 1 −28 | 1.3538 | 69.36 | 4 | 898.9 | 2.0 | 149.9 | 5.7 |

## Limits

As a test, six supercells were drawn from the harmonic phonons' own distribution of displacements, with zero-point motion. This is the rms force that the harmonic constants miss in them, as a share of the whole, at the first of 100, 300 and 600 K where it passes 40%. The test's supercell is smaller than the phonons', and has harmonic constants of its own. A large share need not shift an element's mean frequency much.

| T (K) | All atoms of ordering F2-184 | Sb | Tl | Bi |
| --- | --- | --- | --- | --- |
| 300 | 30% | 28% | 42% | 33% |
| 600 | 45% | 39% | 61% | 52% |

| T (K) | All atoms of ordering F2-48 | Sb | Tl | Bi |
| --- | --- | --- | --- | --- |
| 300 | 30% | 26% | 45% | 35% |
| 600 | 48% | 38% | 63% | 64% |

Texture, absorption, anomalous scattering and diffuse scattering are left out. No thermal expansion could be calculated for ordering F2-184, so its cell is the static one, and a warm sample's lines would shift. Each ordering is periodic, so lines that come only from its order would be weaker, broader or absent in a disordered sample. For these phonons DFT's structure of ordering F2-48 was relaxed afresh in the learned potential, which changed it by −4.2% in volume and up to 0.33 Å in an atom's place. Only the thermal motion and expansion come from the result, which can differ from the search's structure too. With the force constants interpolated between the supercell's own wave vectors, ordering F2-48 has imaginary modes down to 0.21i THz, which are left out of any sum that meets them. At q = (0, 4/9, 0) in the conventional cell's reciprocal axes, interpolation gives 0.21i THz, and a supercell that holds that wave vector gives 0.21i THz. So the potential has a weak instability there, and values that hang on the lowest modes are unsure. In ordering F2-184 45% of the rms force at 600 K isn't harmonic, so its values at that temperature and above are rough. For Tl in ordering F2-184 42% of the rms force isn't harmonic at 300 K, so that element's motion is rough from there. In ordering F2-48 48% of the rms force at 600 K isn't harmonic, so its values at that temperature and above are rough. For Tl in ordering F2-48 45% of the rms force isn't harmonic at 300 K, so that element's motion is rough from there.


DFT did not finish relaxing ordering F2-184, so its peaks' angles, and their shifts in the learned potential's cell, are for a
  cell that isn't at DFT's minimum.